# The orderings of KTlV6Ag2Au2O18 on framework F2

The nominal charges in KTlV6Ag2Au2O18 are K +1, Tl +1, V +5, Ag +1, Au +1 and O -2. This lists ways in which its elements can be arranged on one framework, each relaxed, atoms and cell together. These energies come from a learned interatomic potential, not from DFT, and are for static structures at zero pressure.

Framework F2 was taken from state S11. In its cell of 60 atoms, K, Ag, Au and Tl share sites, which gives 207900 arrangements. With the shared sites taken as alike it has space group P1, and 1 symmetry operations map the cell on itself. 877 distinct ones were relaxed. A lattice cluster expansion proposed most of them, by importance sampling, but every energy is the potential's own. In 587 the atoms left the framework as they relaxed.

The mean cell, in Å and degrees: a 8.710, b 10.238, c 10.711, α 111.2, β 106.0, γ 94.3
Its other atoms, in fractional coordinates:
V 0.569 0.347 0.543
V 0.258 0.256 0.613
V 0.440 0.610 0.777
V 0.741 0.716 0.713
V 0.571 0.349 0.882
V 0.250 0.272 0.950
V 0.444 0.620 0.113
V 0.743 0.717 0.047
V 0.571 0.352 0.216
V 0.243 0.267 0.281
V 0.438 0.610 0.442
V 0.743 0.720 0.383
O 0.699 0.668 0.854
O 0.256 0.504 0.698
O 0.600 0.184 0.489
O 0.949 0.734 0.758
O 0.315 0.297 0.473
O 0.061 0.246 0.562
O 0.510 0.372 0.707
O 0.765 0.446 0.634
O 0.507 0.594 0.620
O 0.278 0.077 0.554
O 0.714 0.880 0.761
O 0.394 0.770 0.825
O 0.694 0.672 0.189
O 0.259 0.513 0.033
O 0.620 0.188 0.830
O 0.950 0.733 0.104
O 0.316 0.296 0.804
O 0.050 0.268 0.882
O 0.499 0.367 0.038
O 0.750 0.461 0.967
O 0.504 0.595 0.951
O 0.255 0.095 0.898
O 0.711 0.879 0.095
O 0.407 0.783 0.158
O 0.694 0.665 0.517
O 0.254 0.501 0.365
O 0.600 0.188 0.173
O 0.949 0.732 0.430
O 0.297 0.309 0.140
O 0.048 0.252 0.242
O 0.513 0.381 0.380
O 0.756 0.452 0.286
O 0.503 0.596 0.284
O 0.268 0.091 0.220
O 0.719 0.888 0.440
O 0.395 0.769 0.486
The shared sites:
1 0.998 0.488 0.168
2 0.014 0.518 0.514
3 0.444 0.965 0.755
4 0.104 0.632 0.901
5 0.403 0.960 0.042
6 0.411 0.958 0.375
7 0.904 0.354 0.757
8 0.102 0.923 0.807
9 0.099 0.915 0.156
10 0.122 0.884 0.475
11 0.829 0.096 0.316
12 0.742 0.062 0.656

Each line gives the elements on the shared sites in that order, the space group before relaxing if it isn't P1, the number of arrangements that symmetry makes the same as this one, the relaxed volume in Å³/atom, and the energy in meV per atom above the lowest state of KTlV6Ag2Au2O18 that the search found. These are the 100 lowest of the 877, in no order.

K K Ag Ag Ag Ag Au Au Au Tl Au Tl, ×1, 13.48, +18.0, left the framework
K Tl Au Ag Ag Ag Au Ag Au Au K Tl, ×1, 13.81, +14.2
K K Ag Tl Ag Ag Au Au Au Au Ag Tl, ×1, 13.80, +15.5, left the framework
K K Au Ag Ag Ag Tl Au Au Au Ag Tl, ×1, 13.93, +18.3, left the framework
K K Ag Au Tl Ag Ag Au Au Au Tl Ag, ×1, 13.84, +16.4
Tl K K Au Ag Ag Ag Au Au Au Ag Tl, ×1, 13.89, +17.0, left the framework
Tl K Ag Au Ag Ag Au Au K Au Tl Ag, ×1, 13.62, +14.8, left the framework
K Tl Ag Ag Au Ag Ag Au Au Au Tl K, ×1, 13.67, +15.3
K K Ag Ag Au Ag Ag Au Au Au Tl Tl, ×1, 13.57, +8.5
K Tl Au Ag Ag Ag Au Au Tl Au K Ag, ×1, 13.75, +17.1, left the framework
K Tl Ag Au Ag Ag Ag Au Au Au K Tl, ×1, 13.74, +7.2
K Ag Ag Ag K Ag Au Au Au Au Tl Tl, ×1, 13.63, +13.2
K Tl Ag Ag Ag Ag Au Au Au Au Tl K, ×1, 13.74, +10.5
K K Ag Ag Ag Ag Au Au Au Au Tl Tl, ×1, 13.61, +2.8
K K Ag Au Ag Ag Au Au Au Ag Tl Tl, ×1, 13.67, +11.5
Tl Ag Ag Ag Ag K Au Au Au Au K Tl, ×1, 13.72, +16.4
Tl K Ag Ag Ag K Au Au Au Au Tl Ag, ×1, 13.79, +15.7
Ag K Ag Ag Ag K Au Au Au Au Tl Tl, ×1, 13.63, +14.5
K K Ag Ag Ag Au Au Au Au Ag Tl Tl, ×1, 13.63, +17.9
K K Tl Ag Ag Ag Au Au Au Au Ag Tl, ×1, 13.80, +16.8, left the framework
K K Ag Au Ag Ag Au Au Ag Au Tl Tl, ×1, 13.68, +11.8
Tl K Ag Au K Ag Au Ag Au Au Tl Ag, ×1, 13.84, +17.8
K Tl Au Ag Ag Ag Ag Au K Au Tl Au, ×1, 13.62, +18.8, left the framework
K Ag K Ag Ag Ag Au Au Au Au Tl Tl, ×1, 13.63, +13.2
K Tl K Au Ag Ag Ag Au Au Au Tl Ag, ×1, 13.79, +16.6
Ag Tl Ag Au K Ag Ag Au Au Au K Tl, ×1, 13.80, +18.3
K Tl Ag Au Ag Ag Au Tl Au Au K Ag, ×1, 13.76, +13.1
Tl K Ag Ag Ag Ag Au Au Au Au K Tl, ×1, 13.71, +6.6
Tl K Ag Au Ag K Ag Au Au Au Ag Tl, ×1, 13.90, +17.8, left the framework
K Ag Ag Au Ag Ag Au Au K Au Tl Tl, ×1, 13.41, +17.1, left the framework
Tl K Ag Au Ag Ag Ag Au Au Au Tl K, ×1, 13.76, +10.3
Ag K Ag Ag K Ag Au Au Au Au Tl Tl, ×1, 13.61, +14.1
Tl K Ag Ag K Ag Au Au Au Au Tl Ag, ×1, 13.86, +14.4
Tl K Ag Ag K Ag Ag Au Au Au Tl Au, ×1, 13.81, +17.0
K K Ag Ag Ag Ag Au Tl Au Au Tl Au, ×1, 13.64, +14.7
K K Au Au Ag Ag Ag Au Ag Au Tl Tl, ×1, 13.80, +15.6
K K Ag Ag Ag Tl Au Au Au Au Tl Ag, ×1, 13.76, +14.9
K K Ag Au Ag Ag Au Ag Au Au Tl Tl, ×1, 13.64, +9.0
K Tl Ag Ag Ag Ag Au Au Tl Au K Au, ×1, 13.59, +18.4, left the framework
K Tl Ag Ag Ag Au Ag Au Au Tl K Au, ×1, 13.77, +18.6, left the framework
K K Ag Au Ag Ag Ag Au Tl Au Tl Au, ×1, 13.51, +15.6, left the framework
K K Ag Ag Tl Ag Au Au Au Au Ag Tl, ×1, 13.74, +17.1
K K Ag Ag Ag Ag Au Au Au Tl Tl Au, ×1, 13.66, +17.3, left the framework
K K Ag Au Au Ag Ag Ag Au Au Tl Tl, ×1, 13.59, +18.0
K K Ag Ag Ag Au Au Ag Au Au Tl Tl, ×1, 13.62, +18.0
Tl K Ag Au Ag Ag Au Au Ag Au K Tl, ×1, 13.78, +16.0
Ag K K Ag Ag Ag Au Au Au Au Tl Tl, ×1, 13.62, +13.3
K K Ag Au Ag Ag Au Au Tl Au Tl Ag, ×1, 13.53, +11.6, left the framework
K K Au Ag Ag Ag Ag Au Au Au Tl Tl, ×1, 13.70, +7.8
K Ag Ag Ag Ag K Au Au Au Au Tl Tl, ×1, 13.61, +12.6
K K Ag Ag Ag Au Au Au Tl Au Tl Ag, ×1, 13.52, +17.7, left the framework
K Tl K Ag Ag Ag Au Au Au Au Tl Ag, ×1, 13.82, +14.3
K Tl Ag Au Ag Ag Au Au Ag Au K Tl, ×1, 13.79, +15.7
Tl K Ag Tl Ag Ag Au Au Au Au K Ag, ×1, 13.89, +13.9
K Ag K Au Ag Ag Ag Au Au Au Tl Tl, ×1, 13.63, +13.5
Tl K Ag Ag K Ag Au Au Au Au Ag Tl, ×1, 13.79, +18.2
Tl K Ag K Ag Ag Au Au Au Au Tl Ag, ×1, 13.86, +17.8
K K Ag Ag Au Ag Au Au Au Ag Tl Tl, ×1, 13.65, +17.6
K Tl K Ag Ag Ag Ag Au Au Au Tl Au, ×1, 13.78, +17.5
K Tl Ag Au Ag Ag Ag Au Au Au Tl K, ×1, 13.76, +9.9
K K Ag Au Ag Ag Ag Au Au Au Tl Tl, ×1, 13.63, +3.2
K K Ag Ag Ag Ag Tl Au Au Au Tl Au, ×1, 13.79, +13.3
K K Au Ag Ag Ag Au Au Tl Au Tl Ag, ×1, 13.68, +15.1, left the framework
K Tl Ag Ag Ag Ag Au Au Au Au K Tl, ×1, 13.71, +6.4
K Ag Ag Au K Ag Ag Au Au Au Tl Tl, ×1, 13.64, +14.1
K K Ag Au Ag Ag Au Au Tl Au Ag Tl, ×1, 13.59, +15.0, left the framework
Tl K Tl Ag Ag Ag Au Au Au Au K Ag, ×1, 13.89, +17.3
K Tl Ag Ag Ag Au Ag Au Au Au Tl K, ×1, 13.67, +17.2
K K Ag Ag Ag Au Ag Au Au Au Tl Tl, ×1, 13.59, +10.5
K Ag Ag K Ag Au Ag Au Tl Au Tl Au, ×1, 13.48, +18.0, left the framework
K Ag Ag Ag Au Ag Tl Au Au Au K Tl, ×1, 13.79, +16.9
K K Au Ag Ag Ag Au Ag Au Au Tl Tl, ×1, 13.72, +10.9
K K Ag Ag Tl Ag Au Au Au Au Tl Ag, ×1, 13.80, +14.1
K K Ag Ag Ag Ag Au Au Tl Au Au Tl, ×1, 13.47, +17.0, left the framework
K K Ag Ag Ag Tl Au Au Au Au Ag Tl, ×1, 13.71, +18.1
K Tl Au Ag Ag Ag Ag Au Au Au K Tl, ×1, 13.79, +11.8
K K Ag Tl Ag Ag Ag Au Au Au Tl Au, ×1, 13.79, +11.0
K Tl Ag Au Ag Ag Au Au Tl Au K Ag, ×1, 13.61, +14.6, left the framework
K Tl Ag Ag Ag Ag Tl Au Au Au Au K, ×1, 13.91, +17.7, left the framework
K K Ag Ag Ag Ag Tl Au Au Au Au Tl, ×1, 13.70, +17.8, left the framework
K Ag Ag K Ag Ag Au Au Au Au Tl Tl, ×1, 13.61, +18.4
K K Ag Au Ag Ag Au Au Au Tl Tl Ag, ×1, 13.70, +14.6, left the framework
K Ag Au Ag Ag Ag Tl Au Au Au K Tl, ×1, 13.86, +16.9
K K Ag Au Ag Ag Ag Au Au Tl Tl Au, ×1, 13.65, +16.8, left the framework
K K Ag Ag Au Ag Au Ag Au Au Tl Tl, ×1, 13.65, +16.7
Tl K K Au Ag Ag Ag Au Au Au Tl Ag, ×1, 13.79, +17.1
K K Ag Ag Ag Ag Au Au Tl Au Tl Au, ×1, 13.51, +15.5, left the framework
K K Ag Au Tl Ag Ag Au Au Au Ag Tl, ×1, 13.80, +18.4
K K Ag Tl Ag Ag Au Au Au Au Tl Ag, ×1, 13.78, +11.3
K K Au Ag Ag Ag Au Au Ag Au Tl Tl, ×1, 13.77, +14.6
K K Ag Ag Ag Au Ag Tl Au Au Tl Au, ×1, 13.65, +17.2
Ag K Ag Ag Tl Ag Au Au Au Au K Tl, ×1, 13.69, +18.0
Tl K Ag Ag Tl Ag Au Au Au Au K Ag, ×1, 13.91, +17.2
K K Ag Au Ag Ag Ag Tl Au Au Tl Au, ×1, 13.64, +13.6
K K Tl Ag Ag Ag Au Au Au Au Tl Ag, ×1, 13.79, +14.1
K K Ag Au Ag Ag Au Tl Au Au Tl Ag, ×1, 13.67, +9.7
K K Au Ag Ag Ag Au Au Au Ag Tl Tl, ×1, 13.70, +12.6
Tl K Ag Ag Ag Ag Au Au Au Au Tl K, ×1, 13.74, +10.9
Tl K Ag Au Ag Ag Ag Au Au Au K Tl, ×1, 13.74, +7.6
Tl Tl Ag Au Ag Ag Ag Au Au Au K K, ×1, 13.87, +13.2

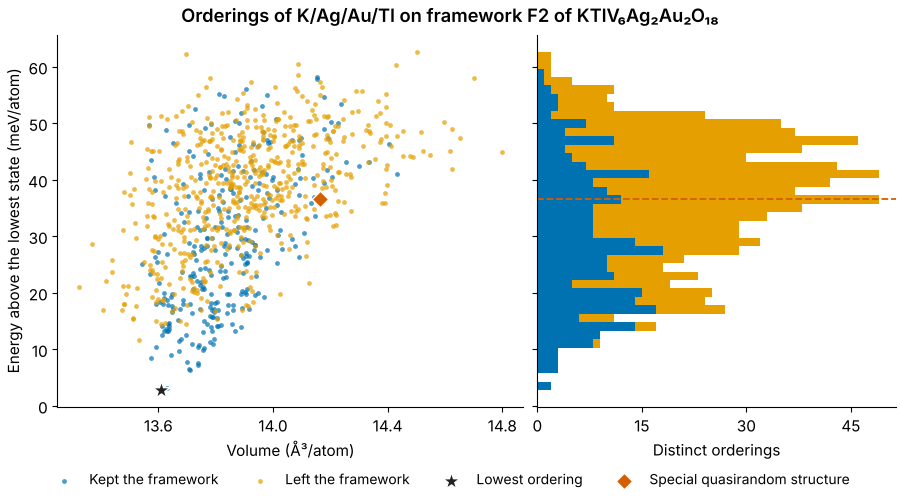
A sample of 877 orderings of K/Ag/Au/Tl in the 60-atom cell of framework F2, weighted towards low energies, lies from +2.8 to +62.7 meV/atom once relaxed. The special quasirandom structure lies at +36.7. In 587 the atoms left the framework.
